# Raman spectrum: CsZnCuF4, polymorph S1

The nominal charges in CsZnCuF4 are Cs +1, Zn +2, Cu +1 and F -1.

## The Raman tensors

A vibration scatters light if it changes the polarisability. The modes are from r²SCAN+rVV10. Third-order perturbation theory in r²SCAN, in our DFT code, gives how a shift of each atom changes the cell's polarisability. It bounds its own error by the change between its k-meshes and by a sum rule.

It returned these slopes of the polarisability in Å², for a shift of each atom along each axis, and 0.438 Å² as the bound on any one's error. They were then made to sum to zero over the atoms, and averaged over the symmetry.

| Atom | Shift | xx | yy | zz | yz | xz | xy |
| --- | --- | --- | --- | --- | --- | --- | --- |
| F1 | x | -0.0009 | -0.0007 | 0.0003 | -0.0002 | 0.4378 | -0.1733 |
| F1 | y | 0.8672 | 1.2535 | 0.5273 | -0.2429 | 0.0005 | -0.0001 |
| F1 | z | 0.2216 | -0.0704 | 0.0302 | 0.6576 | 0.0001 | -0.0004 |
| F2 | x | -0.4361 | -0.5029 | 0.0050 | 0.0043 | -0.0051 | -0.0769 |
| F2 | y | -1.2387 | -2.0854 | -0.9827 | 0.6888 | 0.0266 | 0.0457 |
| F2 | z | 0.7227 | 1.1601 | 0.5140 | -0.3998 | 0.1222 | -0.2206 |
| F3 | x | -0.0028 | 0.0007 | -0.0005 | 0.0005 | 0.8525 | 0.8707 |
| F3 | y | -0.4261 | -2.0028 | -0.0446 | -0.0989 | 0.0002 | 0.0012 |
| F3 | z | 1.8007 | 1.6726 | 2.5563 | 0.7010 | -0.0003 | 0.0002 |
| F4 | x | 0.0028 | -0.0007 | 0.0005 | -0.0005 | -0.8525 | -0.8707 |
| F4 | y | 0.4261 | 2.0028 | 0.0446 | 0.0989 | -0.0002 | -0.0012 |
| F4 | z | -1.8007 | -1.6726 | -2.5563 | -0.7010 | 0.0003 | -0.0002 |
| F5 | x | 0.4531 | 0.5314 | 0.1764 | 0.1641 | -0.2358 | 0.3246 |
| F5 | y | 0.4742 | 0.2953 | -0.0397 | 0.3073 | 0.2438 | 0.5229 |
| F5 | z | -0.5149 | 0.1975 | 0.0205 | -0.4504 | 0.1981 | 0.2164 |
| F6 | x | 0.4529 | 0.5313 | 0.1770 | 0.1637 | 0.2355 | -0.3256 |
| F6 | y | -0.4754 | -0.2939 | 0.0405 | -0.3063 | 0.2437 | 0.5228 |
| F6 | z | 0.5145 | -0.1965 | -0.0198 | 0.4510 | 0.1987 | 0.2161 |
| F7 | x | -0.4531 | -0.5314 | -0.1764 | -0.1641 | 0.2358 | -0.3246 |
| F7 | y | -0.4742 | -0.2953 | 0.0397 | -0.3073 | -0.2438 | -0.5229 |
| F7 | z | 0.5149 | -0.1975 | -0.0205 | 0.4504 | -0.1981 | -0.2164 |
| F8 | x | -0.4529 | -0.5313 | -0.1770 | -0.1637 | -0.2355 | 0.3256 |
| F8 | y | 0.4754 | 0.2939 | -0.0405 | 0.3063 | -0.2437 | -0.5228 |
| F8 | z | -0.5145 | 0.1965 | 0.0198 | -0.4510 | -0.1987 | -0.2161 |
| F9 | x | 0.0008 | -0.0010 | -0.0014 | -0.0007 | -0.3907 | -0.2313 |
| F9 | y | -0.1555 | 1.3800 | 0.3621 | 0.4523 | -0.0007 | -0.0011 |
| F9 | z | -0.0640 | 0.2321 | 1.2648 | 0.2552 | -0.0012 | -0.0004 |
| F10 | x | -0.0008 | 0.0010 | 0.0014 | 0.0007 | 0.3907 | 0.2313 |
| F10 | y | 0.1555 | -1.3800 | -0.3621 | -0.4523 | 0.0007 | 0.0011 |
| F10 | z | 0.0640 | -0.2321 | -1.2648 | -0.2552 | 0.0012 | 0.0004 |
| F11 | x | 0.4365 | 0.5032 | -0.0047 | -0.0045 | -0.0044 | -0.0772 |
| F11 | y | -1.2382 | -2.0850 | -0.9828 | 0.6887 | -0.0276 | -0.0459 |
| F11 | z | 0.7231 | 1.1611 | 0.5137 | -0.3997 | -0.1216 | 0.2206 |
| F12 | x | 0.4361 | 0.5029 | -0.0050 | -0.0043 | 0.0051 | 0.0769 |
| F12 | y | 1.2387 | 2.0854 | 0.9827 | -0.6888 | -0.0266 | -0.0457 |
| F12 | z | -0.7227 | -1.1601 | -0.5140 | 0.3998 | -0.1222 | 0.2206 |
| F13 | x | -0.4365 | -0.5032 | 0.0047 | 0.0045 | 0.0044 | 0.0772 |
| F13 | y | 1.2382 | 2.0850 | 0.9828 | -0.6887 | 0.0276 | 0.0459 |
| F13 | z | -0.7231 | -1.1611 | -0.5137 | 0.3997 | 0.1216 | -0.2206 |
| F14 | x | -0.0005 | -0.0009 | -0.0027 | -0.0012 | -0.1032 | -0.1206 |
| F14 | y | 0.4619 | 0.9456 | 1.9624 | 0.1111 | -0.0010 | -0.0003 |
| F14 | z | 0.9009 | 0.6473 | 2.7830 | 1.7132 | -0.0020 | -0.0010 |
| F15 | x | 0.0005 | 0.0009 | 0.0027 | 0.0012 | 0.1032 | 0.1206 |
| F15 | y | -0.4619 | -0.9456 | -1.9624 | -0.1111 | 0.0010 | 0.0003 |
| F15 | z | -0.9009 | -0.6473 | -2.7830 | -1.7132 | 0.0020 | 0.0010 |
| F16 | x | 0.0009 | 0.0007 | -0.0003 | 0.0002 | -0.4378 | 0.1733 |
| F16 | y | -0.8672 | -1.2535 | -0.5273 | 0.2429 | -0.0005 | 0.0001 |
| F16 | z | -0.2216 | 0.0704 | -0.0302 | -0.6576 | -0.0001 | 0.0004 |
| Cu1 | x | 0.0000 | 0.0000 | 0.0000 | 0.0000 | 0.0000 | 0.0000 |
| Cu1 | y | 0.0000 | 0.0000 | 0.0000 | 0.0000 | 0.0000 | 0.0000 |
| Cu1 | z | 0.0000 | 0.0000 | 0.0000 | 0.0000 | 0.0000 | 0.0000 |
| Cu2 | x | 0.0000 | 0.0000 | 0.0000 | 0.0000 | 0.0000 | 0.0000 |
| Cu2 | y | 0.0000 | 0.0000 | 0.0000 | 0.0000 | 0.0000 | 0.0000 |
| Cu2 | z | 0.0000 | 0.0000 | 0.0000 | 0.0000 | 0.0000 | 0.0000 |
| Cu3 | x | 0.0043 | 0.0003 | -0.0024 | -0.0012 | -1.5405 | -0.4924 |
| Cu3 | y | -1.0962 | 0.6729 | -0.8219 | 0.4086 | -0.0011 | -0.0013 |
| Cu3 | z | -2.3424 | -1.6280 | 1.4429 | 0.0474 | -0.0033 | -0.0007 |
| Cu4 | x | -0.0043 | -0.0003 | 0.0024 | 0.0012 | 1.5405 | 0.4924 |
| Cu4 | y | 1.0962 | -0.6729 | 0.8219 | -0.4086 | 0.0011 | 0.0013 |
| Cu4 | z | 2.3424 | 1.6280 | -1.4429 | -0.0474 | 0.0033 | 0.0007 |
| Zn1 | x | 0.0000 | 0.0000 | 0.0000 | 0.0000 | 0.0000 | 0.0000 |
| Zn1 | y | 0.0000 | 0.0000 | 0.0000 | 0.0000 | 0.0000 | 0.0000 |
| Zn1 | z | 0.0000 | 0.0000 | 0.0000 | 0.0000 | 0.0000 | 0.0000 |
| Zn2 | x | 0.0000 | 0.0000 | 0.0000 | 0.0000 | 0.0000 | 0.0000 |
| Zn2 | y | 0.0000 | 0.0000 | 0.0000 | 0.0000 | 0.0000 | 0.0000 |
| Zn2 | z | 0.0000 | 0.0000 | 0.0000 | 0.0000 | 0.0000 | 0.0000 |
| Zn3 | x | 0.0002 | -0.0003 | -0.0007 | 0.0000 | 0.0394 | -0.3092 |
| Zn3 | y | -0.0061 | -0.4694 | 0.4072 | -0.0185 | -0.0002 | 0.0001 |
| Zn3 | z | 0.0085 | 0.4368 | 0.8907 | -0.3445 | -0.0004 | -0.0002 |
| Zn4 | x | -0.0002 | 0.0003 | 0.0007 | 0.0000 | -0.0394 | 0.3092 |
| Zn4 | y | 0.0061 | 0.4694 | -0.4072 | 0.0185 | 0.0002 | -0.0001 |
| Zn4 | z | -0.0085 | -0.4368 | -0.8907 | 0.3445 | 0.0004 | 0.0002 |
| Cs1 | x | -0.0002 | 0.0000 | 0.0002 | 0.0004 | -0.0620 | 0.4133 |
| Cs1 | y | 0.3257 | 0.4059 | 0.0685 | 0.2558 | 0.0000 | 0.0000 |
| Cs1 | z | -0.4478 | 0.2611 | -0.5201 | -0.4154 | 0.0002 | 0.0002 |
| Cs2 | x | 0.0002 | 0.0000 | -0.0002 | -0.0004 | 0.0620 | -0.4133 |
| Cs2 | y | -0.3257 | -0.4059 | -0.0685 | -0.2558 | 0.0000 | 0.0000 |
| Cs2 | z | 0.4478 | -0.2611 | 0.5201 | 0.4154 | -0.0002 | -0.0002 |
| Cs3 | x | 0.0007 | -0.0002 | -0.0013 | -0.0005 | -0.5755 | 0.0345 |
| Cs3 | y | 0.3976 | 0.5706 | 0.6963 | 0.0804 | -0.0005 | -0.0001 |
| Cs3 | z | -0.3509 | -0.0511 | 0.3741 | 0.3423 | -0.0010 | -0.0003 |
| Cs4 | x | -0.0007 | 0.0002 | 0.0013 | 0.0005 | 0.5755 | -0.0345 |
| Cs4 | y | -0.3976 | -0.5706 | -0.6963 | -0.0804 | 0.0005 | 0.0001 |
| Cs4 | z | 0.3509 | 0.0511 | -0.3741 | -0.3423 | 0.0010 | 0.0003 |

Summing over the atoms with a mode's eigenvector, over the roots of the masses, gives its Raman tensor, in Å²/√amu. A degenerate mode has one for each partner.

| cm⁻¹ | Symmetry | xx | yy | zz | yz | xz | xy |
| --- | --- | --- | --- | --- | --- | --- | --- |
| 44.1 | Ag | 0.016 | 0.011 | -0.046 | -0.056 | 0.000 | 0.000 |
| 46.7 | Bg | 0.000 | 0.000 | 0.000 | 0.000 | -0.076 | 0.029 |
| 53.6 | Ag | -0.038 | -0.033 | 0.012 | -0.001 | 0.000 | 0.000 |
| 73.6 | Bg | 0.000 | 0.000 | 0.000 | 0.000 | 0.019 | -0.084 |
| 74.9 | Ag | -0.155 | -0.058 | 0.240 | 0.027 | 0.000 | 0.000 |
| 79.2 | Ag | -0.070 | 0.052 | 0.048 | 0.063 | 0.000 | 0.000 |
| 86.4 | Bg | 0.000 | 0.000 | 0.000 | 0.000 | -0.025 | -0.040 |
| 88.5 | Ag | -0.207 | -0.088 | -0.204 | -0.042 | 0.000 | 0.000 |
| 95.9 | Bg | 0.000 | 0.000 | 0.000 | 0.000 | -0.095 | 0.040 |
| 99.7 | Ag | 0.124 | 0.067 | -0.347 | -0.053 | 0.000 | 0.000 |
| 116.6 | Bg | 0.000 | 0.000 | 0.000 | 0.000 | 0.133 | 0.170 |
| 124.8 | Ag | 0.364 | 0.161 | 0.178 | 0.156 | 0.000 | 0.000 |
| 152.5 | Ag | -0.014 | 0.032 | -0.230 | -0.164 | 0.000 | 0.000 |
| 156.0 | Bg | 0.000 | 0.000 | 0.000 | 0.000 | -0.045 | -0.028 |
| 167.0 | Ag | 0.015 | 0.001 | 0.178 | -0.143 | 0.000 | 0.000 |
| 170.9 | Ag | -0.104 | 0.045 | -0.044 | 0.057 | 0.000 | 0.000 |
| 175.2 | Bg | 0.001 | 0.000 | 0.000 | 0.000 | -0.342 | -0.211 |
| 191.5 | Ag | -0.187 | -0.020 | -0.361 | -0.303 | 0.000 | 0.000 |
| 196.3 | Bg | 0.000 | 0.000 | 0.000 | 0.000 | -0.092 | -0.114 |
| 203.9 | Bg | 0.000 | 0.000 | 0.000 | 0.000 | 0.251 | 0.061 |
| 214.6 | Ag | -0.270 | -0.338 | -0.023 | -0.178 | 0.000 | 0.000 |
| 225.4 | Bg | 0.000 | 0.000 | 0.000 | 0.000 | 0.012 | -0.240 |
| 246.9 | Ag | -0.051 | -0.106 | -0.488 | -0.031 | 0.000 | 0.000 |
| 252.7 | Bg | 0.000 | 0.000 | 0.000 | 0.000 | -0.027 | -0.172 |
| 261.1 | Ag | 0.201 | -0.043 | 0.508 | 0.232 | 0.000 | 0.000 |
| 283.3 | Ag | 0.280 | -0.179 | -0.046 | 0.068 | 0.000 | 0.000 |
| 291.7 | Ag | 0.248 | 0.171 | -0.127 | -0.145 | 0.000 | 0.000 |
| 305.1 | Ag | -0.523 | -0.540 | -0.700 | -0.111 | 0.000 | 0.000 |
| 330.8 | Bg | 0.000 | 0.000 | 0.000 | 0.000 | 0.012 | 0.102 |
| 369.2 | Ag | -0.298 | -0.759 | -0.786 | -0.227 | 0.000 | 0.000 |
| 424.0 | Ag | -0.208 | -0.229 | -0.460 | -0.026 | 0.000 | 0.000 |
| 437.1 | Bg | 0.000 | 0.000 | 0.000 | 0.000 | -0.055 | 0.042 |
| 474.6 | Bg | 0.000 | 0.000 | 0.000 | 0.000 | -0.041 | -0.058 |
| 484.6 | Ag | -0.179 | -0.539 | 0.081 | 0.491 | 0.000 | 0.000 |
| 521.4 | Ag | -0.587 | -0.818 | -0.443 | 0.220 | 0.000 | 0.000 |
| 535.0 | Ag | -0.300 | -0.753 | -0.078 | -0.117 | 0.000 | 0.000 |

## The lines of a powder

A powder sees only a tensor's mean a and its anisotropy γ, summed in squares over any partners. The activity, here for each primitive cell, is 45a² + 7γ², and the depolarisation ratio is 3γ²/(45a² + 4γ²), which is 0.75 unless the mode keeps the whole symmetry. For the strongest line, at 305 cm⁻¹ (Ag), a² = 0.3456 and γ² = 0.0655 Å⁴/amu, so 45a² + 7γ² = 16.01. A line's area is the activity times (ν₀ − ν)⁴ (n + 1)/ν, where ν₀ is the laser's 18,797 cm⁻¹ and n is the mode's occupation, here 0.301 at 300 K. As the share of the light that is sent straight back, this line's is 10.4 × 10⁻⁹ per cm and steradian.

| cm⁻¹ | Symmetry | a² | γ² | Activity (Å⁴/amu) | Depolarisation | Area (strongest = 100) | Kinetic energy and motion |
| --- | --- | --- | --- | --- | --- | --- | --- |
| 44.1 | Ag | 0 | 0.0127 | 0.0909 | 0.72 | 16.8 | Cs 91% |
| 46.7 | Bg | 0 | 0.0197 | 0.138 | 0.75 | 22.8 | Cs 50%, Cu 22%, F 18% |
| 53.6 | Ag | 0.0004 | 0.0022 | 0.0330 | 0.26 | 4.2 | Cs 79% |
| 73.6 | Bg | 0 | 0.0220 | 0.154 | 0.75 | 10.8 | Cs 94% |
| 74.9 | Ag | 0.0001 | 0.130 | 0.912 | 0.74 | 62.0 | Cs 48%, Cu 32%, F 18% |
| 79.2 | Ag | 0.0001 | 0.0263 | 0.189 | 0.72 | 11.6 | Cs 48%, Cu 23%, Zn 15% |
| 86.4 | Bg | 0 | 0.0066 | 0.0461 | 0.75 | 2.4 | F 83% |
| 88.5 | Ag | 0.0277 | 0.0193 | 1.38 | 0.04 | 69.2 | Cs 57%, Cu 22% |
| 95.9 | Bg | 0 | 0.0322 | 0.225 | 0.75 | 9.7 | Cu 39%, Cs 34%, F 26% |
| 99.7 | Ag | 0.0027 | 0.207 | 1.57 | 0.65 | 63.3 | Cs 48%, Cu 39% |
| 116.6 | Bg | 0 | 0.140 | 0.978 | 0.75 | 29.9 | F 67% |
| 124.8 | Ag | 0.0549 | 0.111 | 3.24 | 0.11 | 87.9 | F 46%, Zn 29%, Cu 15% |
| 152.5 | Ag | 0.0050 | 0.139 | 1.20 | 0.53 | 23.0 | F 80% |
| 156.0 | Bg | 0 | 0.0085 | 0.0594 | 0.75 | 1.1 | F 65%, Zn 24% |
| 167.0 | Ag | 0.0042 | 0.0899 | 0.817 | 0.49 | 13.4 | F 80%, Zn 19% |
| 170.9 | Ag | 0.0012 | 0.0266 | 0.239 | 0.50 | 3.8 | F 44%, Zn 42% |
| 175.2 | Bg | 0 | 0.484 | 3.39 | 0.75 | 51.2 | F 94% |
| 191.5 | Ag | 0.0359 | 0.363 | 4.16 | 0.36 | 54.2 | F 82%, Zn 17% |
| 196.3 | Bg | 0 | 0.0641 | 0.449 | 0.75 | 5.6 | F 99%; stretches Zn–F |
| 203.9 | Bg | 0 | 0.201 | 1.40 | 0.75 | 16.5 | F 90% |
| 214.6 | Ag | 0.0443 | 0.178 | 3.24 | 0.20 | 35.0 | F 86% |
| 225.4 | Bg | 0 | 0.173 | 1.21 | 0.75 | 12.2 | F 91% |
| 246.9 | Ag | 0.0462 | 0.173 | 3.29 | 0.19 | 28.4 | F 96%; stretches Zn–F |
| 252.7 | Bg | 0 | 0.0909 | 0.637 | 0.75 | 5.3 | F 88%; stretches Zn–F |
| 261.1 | Ag | 0.0494 | 0.390 | 4.96 | 0.31 | 39.3 | F 98% |
| 283.3 | Ag | 0.0003 | 0.181 | 1.28 | 0.73 | 9.0 | F 88%; stretches Zn–F |
| 291.7 | Ag | 0.0095 | 0.181 | 1.70 | 0.47 | 11.3 | F 89% |
| 305.1 | Ag | 0.346 | 0.0655 | 16.0 | 0.01 | 100.0 | F 87%; stretches Zn–F |
| 330.8 | Bg | 0 | 0.0317 | 0.222 | 0.75 | 1.2 | F 83%, Zn 17%; stretches Zn–F |
| 369.2 | Ag | 0.377 | 0.380 | 19.6 | 0.06 | 92.6 | F 97%; stretches Zn–F |
| 424.0 | Ag | 0.0893 | 0.0608 | 4.45 | 0.04 | 17.2 | F 98%; stretches Cu–F and Zn–F |
| 437.1 | Bg | 0 | 0.0145 | 0.101 | 0.75 | 0.4 | F 98%; stretches Zn–F and Cu–F |
| 474.6 | Bg | 0 | 0.0150 | 0.105 | 0.75 | 0.3 | F 94%; stretches Zn–F |
| 484.6 | Ag | 0.0451 | 1.01 | 9.13 | 0.50 | 29.4 | F 92%; stretches Zn–F |
| 521.4 | Ag | 0.379 | 0.252 | 18.8 | 0.04 | 54.9 | F 94%; stretches Cu–F and Zn–F |
| 535.0 | Ag | 0.142 | 0.396 | 9.17 | 0.15 | 25.9 | F 74%, Cu 26%; stretches Cu–F |

The Raman tensors are static ones, which hold for a laser well below the crystal's electronic transitions. On its k-mesh, r²SCAN+rVV10 gives 1.79 eV for both the gap and the smallest direct gap. The r²SCAN run for the field gives a gap of 1.82 eV on its own mesh. HSE06 gives 3.19 eV, on the mesh of its run in a field. The laser's 2.33 eV lies within the range of these gaps, so the light may be absorbed, and the scattering may be resonant or nearly so.

These gaps are only a guide to where absorption starts, since semilocal functionals tend to make gaps too small, a k-mesh can miss the band edges, and excitons are left out. The modes' frequencies and symmetries don't depend on the laser, but the strengths are those of scattering far from resonance, and a spectrum measured with this laser may have different ones.

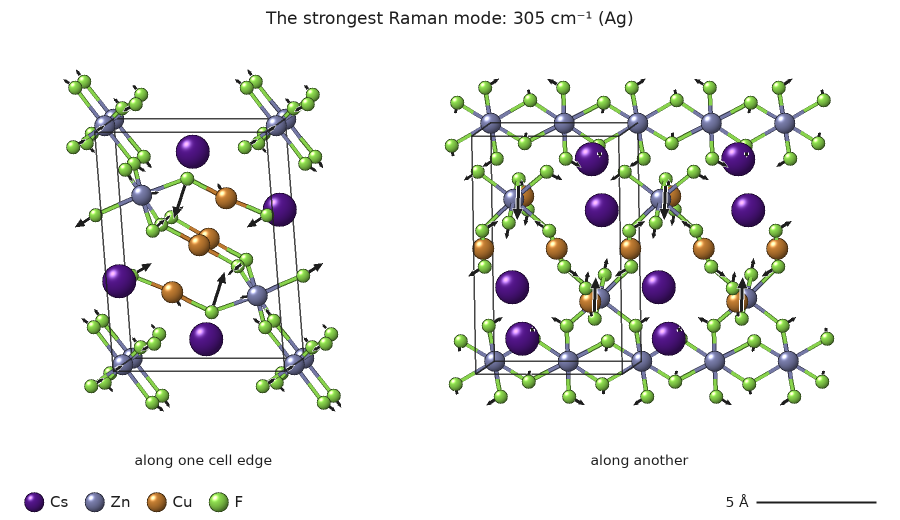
The strongest Raman mode of polymorph S1 of CsZnCuF4, at 305 cm⁻¹ (Ag). Its kinetic energy and motion: F 87%; stretches Zn–F. The arrows give the atoms' displacements, much enlarged and seen along two edges of the cell. Those under 15% of the largest are left out.

With each line a Lorentzian of 6 cm⁻¹, an assumed width, the spectrum's peaks are as follows, in % of the tallest.

| cm⁻¹ | Height |
| --- | --- |
| 46 | 35.5 |
| 75 | 79.5 |
| 88 | 81.2 |
| 100 | 74.7 |
| 117 | 44.1 |
| 125 | 92.9 |
| 152 | 27.0 |
| 168 | 24.5 |
| 175 | 56.9 |
| 192 | 59.4 |
| 204 | 24.2 |
| 214 | 38.9 |
| 225 | 16.9 |
| 247 | 32.4 |
| 261 | 41.9 |
| 284 | 13.4 |
| 292 | 17.9 |
| 305 | 100.0 |
| 330 | 3.5 |
| 369 | 91.8 |
| 424 | 17.6 |
| 484 | 29.7 |
| 522 | 55.7 |
| 535 | 28.2 |

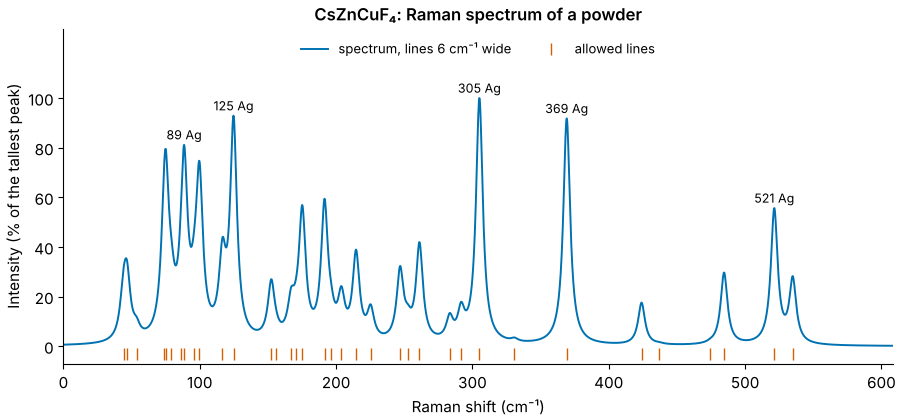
The Stokes Raman spectrum of a powder of polymorph S1 of CsZnCuF4, for a laser at 532 nm and 300 K, with resonance left out, with an assumed width of 6 cm⁻¹. The ticks mark every real line that symmetry allows.

## Error bars

The program's bound of 0.438 Å² is 16% of the largest slope, 2.78 Å². An area goes as a slope's square, so the strongest lines' areas are within about 32%, and weak lines' less well.

The error bars are numerical, and rounded up. They leave out the functional's own error, which is usually the larger, and all effects of temperature.

```
Our DFT code, r²SCAN, the Raman tensors by third-order perturbation theory: 28 atoms (P2_1/m at rest), 4×3×3 k-points, 500 eV, 129 s on one NVIDIA GB200 GPU
```

## Limits

The polarisability is the static one. Widths are assumed, and overtones and longitudinal lines are left out.
